# Band edges against the vacuum: Ru5W3O20, polymorph F3

The nominal charges in Ru5W3O20 are Ru +5, W +5 and O -2.

## Set-up

The slabs are cut from F3-1, the ordering of polymorph F3 that stands for the most weight at 300 K, 99%. Some spins start up and the others down, in an order that need not be the lowest. No other order or filling of the orbitals was tried in the slabs. U is 1.8 eV on Ru, as calculated for this crystal. The crystal's cell and atoms were relaxed without U, and are kept. The slabs are those of the surface energies, with the same indices.

A crystal's levels have no zero of their own, so a slab ties them to the vacuum. A thin slab's own levels are moved by its faces and by confinement, so the crystal's edges are carried into it instead, by the potential at the cores of the atoms in its middle. The ionisation energy runs from the valence top to the vacuum, and the electron affinity from the conduction bottom. Both depend on the face, through its dipole.

## The crystal

In r²SCAN+rVV10+U on a 4×2×3 mesh, VASP printed the potential at each atom's core, and the levels at the k-points of the two edges:

```
 average (electrostatic) potential at core
       1-118.4289       2-118.3895       3-118.4528       4-118.4223       5-118.6389
       6-118.4969       7-118.5223       8-118.7865       9-118.2921      10-118.1832
      11-118.8885      12-118.4635      13-118.1624      14-118.5546      15-118.3022
      16-118.6815      17-118.3976      18-118.6153      19-118.4796      20-118.2123
      21 -99.4795      22 -99.4629      23-100.2296      24 -99.2696      25 -99.8453
      26 -99.7989      27 -99.7859      28 -99.7554

 spin component 1
 k-point     9 :       0.5000    0.0000    0.3333
  band No.  band energies     occupation 
    119       5.3167      1.00000
    120       5.5037      1.00000
    121       5.7757      1.00000
    122       6.5239      0.00000
    123       6.6367      0.00000
    124       6.8680      0.00000

 spin component 2
 k-point    13 :       0.5000    0.5000    0.3333
  band No.  band energies     occupation 
    119       5.2431      1.00000
    120       5.4109      1.00000
    121       5.7292      1.00000
    122       6.2579      0.00000
    123       6.8472      0.00000
    124       6.9875      0.00000
```

The highest filled level is 5.776 eV and the lowest empty one 6.258, on the crystal's own zero. The gap on this mesh is 0.482 eV.

## The (2 0 −1) face

The slab has 84 atoms in 3 repeats of the crystal, and as cut is 12.9 Å thick. No thicker one was run in DFT.

This is VASP's electrostatic energy of an electron, averaged over planes, on the slab's own zero. Each pair is a height above the slab's middle in Å and the energy in eV.

```
−13.34 5.418; −12.84 5.417; −12.34 5.417; −11.84 5.417; −11.34 5.417; −10.84 5.416; −10.34 5.416; −9.84 5.416; −9.34 5.415; −8.84 5.415; −8.34 5.411; −7.84 5.384; −7.34 5.194; −6.84 4.066; −6.34 4.341; −5.84 3.880; −5.34 1.980; −4.84 −1.907; −4.34 −9.950; −3.84 −10.778; −3.34 −6.983; −2.84 −6.846; −2.34 −10.984; −1.84 −7.911; −1.34 −0.652; −0.84 −0.770; −0.34 −7.996; 0.16 −11.122; 0.66 −7.011; 1.16 −6.461; 1.66 −10.773; 2.16 −9.442; 2.66 −1.936; 3.16 −0.084; 3.66 −5.505; 4.16 −11.235; 4.66 −7.980; 5.16 −6.586; 5.66 −8.869; 6.16 −9.849; 6.66 −1.269; 7.16 4.127; 7.66 5.407; 8.16 5.599; 8.66 5.630; 9.16 5.636; 9.66 5.638; 10.16 5.639; 10.66 5.639; 11.16 5.640; 11.66 5.641; 12.16 5.641; 12.66 5.642; 13.16 5.642
```

The vacuum level, read 1.5 Å from the cell's edge, is 5.417 eV below the slab and 5.641 above it. It changes by 0.000 eV over the next 0.7 Å inward.

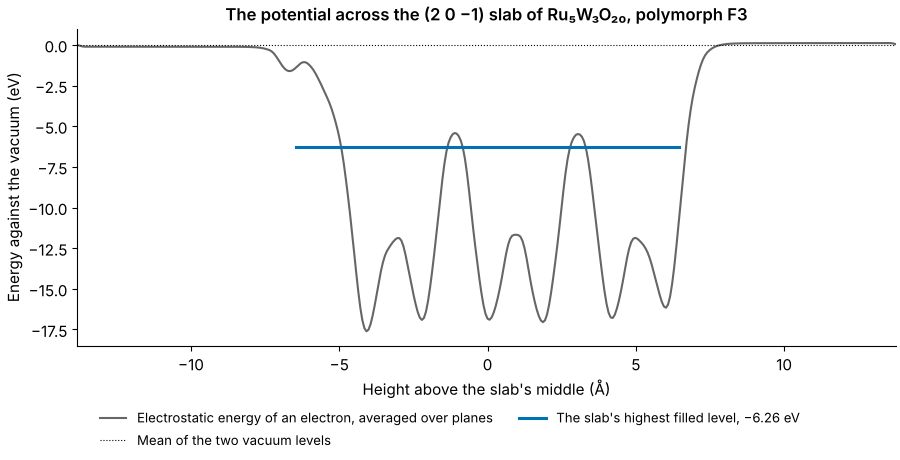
The potential across the (2 0 −1) slab in r²SCAN+rVV10+U, with the slab's own highest filled level. The step at the cell's edge is the dipole correction.

VASP printed the potential at each atom's core, and the levels at the k-points of the slab's highest filled one and its lowest empty one:

```
 average (electrostatic) potential at core
       1-125.9650       2-125.9694       3-125.3069       4-124.5328       5-124.7371
       6-125.2158       7-125.4245       8-125.3701       9-125.2266      10-125.4652
      11-124.8555      12-125.4827      13-125.3018      14-126.0820      15-124.8529
      16-126.2601      17-124.8328      18-125.2249      19-124.6449      20-125.2250
      21-125.2174      22-125.2536      23-125.5029      24-125.0343      25-125.0362
      26-125.1915      27-125.3753      28-125.1887      29-124.8994      30-125.2666
      31-125.6454      32-125.6247      33-125.1879      34-125.3555      35-125.0750
      36-125.9442      37-125.1923      38-126.2828      39-124.3251      40-125.3695
      41-125.1915      42-125.3761      43-125.0549      44-124.4542      45-125.1716
      46-125.1390      47-126.4328      48-125.5437      49-125.7355      50-125.0879
      51-125.9843      52-125.4524      53-125.0792      54-124.3762      55-125.2914
      56-125.2227      57-124.7749      58-124.7687      59-125.1290      60-124.8694
      61-106.5483      62-106.0399      63-105.9062      64-106.7054      65-106.0668
      66-106.2309      67-106.5670      68-106.3766      69-106.0782      70-106.4853
      71-107.3411      72-107.0241      73-106.2249      74-106.9326      75-106.5484
      76-106.7708      77-106.5624      78-106.5792      79-106.6428      80-106.5073
      81-106.4641      82-105.9704      83-106.6571      84-106.3742

 spin component 1
 k-point     5 :      -0.3333    0.3333    0.0000
  band No.  band energies     occupation 
    361      -1.1535      1.00000
    362      -1.0159      1.00000
    363      -0.7335      1.00000
    364      -0.2937      0.00000
    365      -0.2218      0.00000
    366      -0.1748      0.00000

 spin component 2
 k-point     5 :      -0.3333    0.3333    0.0000
  band No.  band energies     occupation 
    361      -1.2324      1.00000
    362      -1.0769      1.00000
    363      -0.9219      1.00000
    364      -0.4606      0.00000
    365      -0.1612      0.00000
    366      -0.1290      0.00000
```

The potential at each atom's core, in eV, is compared with that at the same site of the crystal. The atoms marked as inner give the shift between the two zeros, and the others show how far the face's influence reaches.

| Atom | Height (Å) | In the slab | In the crystal | Shift | Inner |
| --- | --- | --- | --- | --- | --- |
| O 1 | −6.72 | −125.965 | −118.681 | −7.284 |  |
| Ru 61 | −5.12 | −106.548 | −100.230 | −6.319 |  |
| O 2 | −4.75 | −125.969 | −118.398 | −7.572 |  |
| O 3 | −4.46 | −125.307 | −118.615 | −6.692 |  |
| O 5 | −4.41 | −124.737 | −118.429 | −6.308 |  |
| O 6 | −4.35 | −125.216 | −118.480 | −6.736 |  |
| O 4 | −4.22 | −124.533 | −118.183 | −6.350 |  |
| Ru 62 | −4.06 | −106.040 | −99.845 | −6.195 |  |
| O 7 | −4.06 | −125.424 | −118.555 | −6.870 |  |
| O 8 | −4.04 | −125.370 | −118.302 | −7.068 |  |
| O 11 | −4.04 | −124.856 | −118.888 | −5.967 |  |
| O 10 | −4.02 | −125.465 | −118.497 | −6.968 |  |
| W 76 | −3.97 | −106.771 | −99.755 | −7.015 |  |
| O 9 | −3.91 | −125.227 | −118.292 | −6.934 |  |
| Ru 64 | −3.26 | −106.705 | −99.270 | −7.436 |  |
| Ru 63 | −3.21 | −105.906 | −99.480 | −6.427 |  |
| W 77 | −3.17 | −106.562 | −99.799 | −6.763 |  |
| O 12 | −2.51 | −125.483 | −118.787 | −6.696 |  |
| O 13 | −2.37 | −125.302 | −118.522 | −6.779 |  |
| O 15 | −2.36 | −124.853 | −118.453 | −6.400 | yes |
| O 16 | −2.36 | −126.260 | −118.681 | −7.579 | yes |
| O 14 | −2.29 | −126.082 | −118.212 | −7.870 |  |
| W 78 | −2.16 | −106.579 | −99.786 | −6.793 | yes |
| Ru 65 | −2.16 | −106.067 | −99.463 | −6.604 | yes |
| O 17 | −2.00 | −124.833 | −118.463 | −6.369 | yes |
| O 18 | −1.96 | −125.225 | −118.422 | −6.803 | yes |
| O 19 | −1.94 | −124.645 | −118.162 | −6.483 | yes |
| O 20 | −1.94 | −125.225 | −118.639 | −6.586 | yes |
| O 21 | −1.75 | −125.217 | −118.389 | −6.828 | yes |
| Ru 66 | −1.09 | −106.231 | −100.230 | −6.001 | yes |
| O 22 | −0.44 | −125.254 | −118.398 | −6.856 | yes |
| O 23 | −0.25 | −125.503 | −118.615 | −6.888 | yes |
| O 24 | −0.25 | −125.034 | −118.183 | −6.851 | yes |
| O 25 | −0.23 | −125.036 | −118.429 | −6.607 | yes |
| O 26 | −0.19 | −125.192 | −118.480 | −6.712 | yes |
| Ru 67 | −0.03 | −106.567 | −99.845 | −6.722 | yes |
| W 79 | −0.03 | −106.643 | −99.755 | −6.887 | yes |
| O 27 | 0.17 | −125.375 | −118.555 | −6.821 | yes |
| O 28 | 0.17 | −125.189 | −118.302 | −6.886 | yes |
| O 29 | 0.19 | −124.899 | −118.292 | −6.607 | yes |
| O 30 | 0.22 | −125.267 | −118.497 | −6.770 | yes |
| O 31 | 0.28 | −125.645 | −118.888 | −6.757 | yes |
| W 80 | 0.96 | −106.507 | −99.799 | −6.708 | yes |
| Ru 68 | 0.96 | −106.377 | −99.480 | −6.897 | yes |
| Ru 69 | 0.96 | −106.078 | −99.270 | −6.809 | yes |
| O 32 | 1.64 | −125.625 | −118.787 | −6.838 | yes |
| O 33 | 1.70 | −125.188 | −118.522 | −6.666 | yes |
| O 34 | 1.73 | −125.356 | −118.212 | −7.143 | yes |
| O 35 | 1.75 | −125.075 | −118.453 | −6.622 | yes |
| O 36 | 1.75 | −125.944 | −118.681 | −7.263 | yes |
| W 81 | 1.95 | −106.464 | −99.786 | −6.678 | yes |
| Ru 70 | 1.95 | −106.485 | −99.463 | −7.022 | yes |
| O 37 | 2.11 | −125.192 | −118.463 | −6.729 | yes |
| O 38 | 2.15 | −126.283 | −118.422 | −7.860 | yes |
| O 39 | 2.17 | −124.325 | −118.162 | −6.163 | yes |
| O 40 | 2.17 | −125.370 | −118.639 | −6.731 | yes |
| O 41 | 2.36 | −125.192 | −118.389 | −6.802 | yes |
| Ru 71 | 2.98 | −107.341 | −100.230 | −7.111 |  |
| O 42 | 3.73 | −125.376 | −118.398 | −6.978 |  |
| O 43 | 3.86 | −125.055 | −118.615 | −6.440 |  |
| O 44 | 3.88 | −124.454 | −118.183 | −6.271 |  |
| O 45 | 3.90 | −125.172 | −118.429 | −6.743 |  |
| Ru 72 | 3.98 | −107.024 | −99.845 | −7.179 |  |
| O 46 | 4.14 | −125.139 | −118.480 | −6.659 |  |
| W 82 | 4.20 | −105.970 | −99.755 | −6.215 |  |
| O 49 | 4.24 | −125.736 | −118.292 | −7.443 |  |
| O 50 | 4.33 | −125.088 | −118.497 | −6.591 |  |
| O 48 | 4.34 | −125.544 | −118.302 | −7.242 |  |
| O 47 | 4.35 | −126.433 | −118.555 | −7.878 |  |
| O 51 | 4.45 | −125.984 | −118.888 | −7.096 |  |
| Ru 73 | 5.11 | −106.225 | −99.480 | −6.745 |  |
| Ru 74 | 5.16 | −106.933 | −99.270 | −7.663 |  |
| W 83 | 5.26 | −106.657 | −99.799 | −6.858 |  |
| O 54 | 5.86 | −124.376 | −118.212 | −6.164 |  |
| O 52 | 5.88 | −125.452 | −118.787 | −6.666 |  |
| W 84 | 5.95 | −106.374 | −99.786 | −6.588 |  |
| O 55 | 6.01 | −125.291 | −118.453 | −6.839 |  |
| Ru 75 | 6.02 | −106.548 | −99.463 | −7.085 |  |
| O 53 | 6.06 | −125.079 | −118.522 | −6.557 |  |
| O 58 | 6.19 | −124.769 | −118.162 | −6.606 |  |
| O 57 | 6.28 | −124.775 | −118.422 | −6.353 |  |
| O 59 | 6.34 | −125.129 | −118.639 | −6.490 |  |
| O 56 | 6.37 | −125.223 | −118.463 | −6.759 |  |
| O 60 | 6.76 | −124.869 | −118.389 | −6.480 |  |

The 37 inner atoms' mean shift is −6.777 eV, with a scatter of 0.316 about a slope that, if it went on, would drop 0.30 eV from the middle to a side.

No band edges are taken from this face, since the inner cores' shifts scatter by 0.32 eV, so its middle isn't like the crystal. Its own highest filled level lies 6.15 and 6.38 eV under the vacuum below and above.

## The (010) face

The slab has 56 atoms in 2 repeats of the crystal, and as cut is 14.8 Å thick. No thicker one was run in DFT.

This is VASP's electrostatic energy of an electron, averaged over planes, on the slab's own zero. Each pair is a height above the slab's middle in Å and the energy in eV.

```
−14.29 8.619; −13.79 8.620; −13.29 8.621; −12.79 8.622; −12.29 8.623; −11.79 8.623; −11.29 8.625; −10.79 8.625; −10.29 8.626; −9.79 8.626; −9.29 8.621; −8.79 8.579; −8.29 8.267; −7.79 5.769; −7.29 2.489; −6.79 2.819; −6.29 −1.813; −5.79 −6.581; −5.29 −2.825; −4.79 −7.407; −4.29 −10.883; −3.79 −1.615; −3.29 −8.459; −2.79 −11.548; −2.29 −3.132; −1.79 −10.999; −1.29 −9.313; −0.79 −1.150; −0.29 −6.882; 0.21 −5.585; 0.71 −1.281; 1.21 −6.008; 1.71 −7.759; 2.21 −4.079; 2.71 −11.431; 3.21 −9.716; 3.71 −2.782; 4.21 −11.937; 4.71 −9.120; 5.21 −3.468; 5.71 −12.533; 6.21 −9.027; 6.71 −1.820; 7.21 −3.264; 7.71 −2.969; 8.21 2.923; 8.71 4.106; 9.21 4.317; 9.71 4.355; 10.21 4.359; 10.71 4.357; 11.21 4.353; 11.71 4.350; 12.21 4.347; 12.71 4.345; 13.21 4.343; 13.71 4.341; 14.21 4.341
```

The vacuum level, read 1.5 Å from the cell's edge, is 8.621 eV below the slab and 4.343 above it. It changes by 0.002 eV over the next 0.7 Å inward.

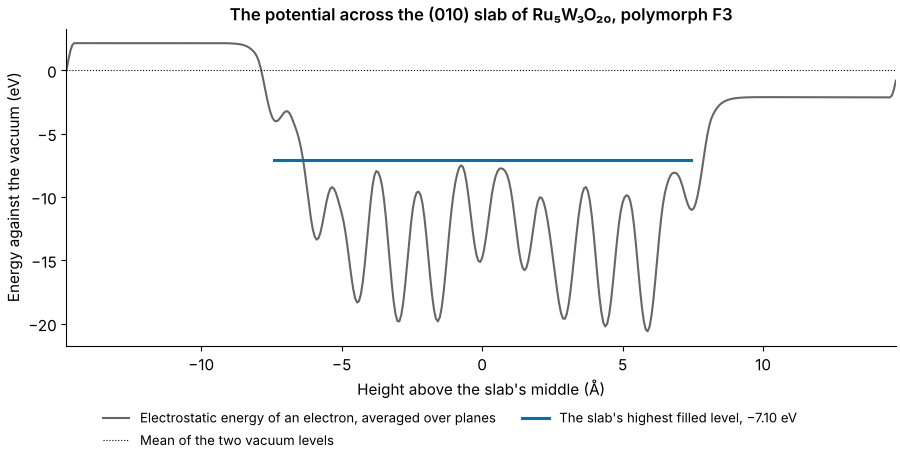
The potential across the (010) slab in r²SCAN+rVV10+U, with the slab's own highest filled level. The step at the cell's edge is the dipole correction.

VASP printed the potential at each atom's core, and the levels at the k-points of the slab's highest filled one and its lowest empty one:

```
 average (electrostatic) potential at core
       1-122.8030       2-122.8259       3-123.6534       4-123.6841       5-123.9533
       6-123.9418       7-124.3487       8-124.3843       9-124.1198      10-124.0923
      11-124.6354      12-124.8493      13-124.4410      14-124.5446      15-124.8518
      16-124.8300      17-124.9240      18-124.9865      19-125.3071      20-125.3295
      21-125.1919      22-125.1938      23-125.4301      24-125.5420      25-125.2850
      26-125.2378      27-124.9562      28-125.0836      29-125.1048      30-125.1501
      31-125.6097      32-125.8625      33-125.1354      34-125.2690      35-126.0241
      36-125.8097      37-125.9999      38-126.0606      39-125.1440      40-125.3010
      41-106.8355      42-106.7539      43-106.8985      44-106.9111      45-106.0520
      46-105.3341      47-107.4133      48-106.2946      49-106.2603      50-106.1093
      51-104.0196      52-105.0251      53-105.0444      54-106.5682      55-106.5862
      56-106.6394

 spin component 1
 k-point     6 :       0.4000    0.3333    0.0000
  band No.  band energies     occupation 
    240      -1.1921      1.00000
    241      -1.1794      1.00000
    242      -0.6143      0.93092
    243      -0.1206      0.00000
    244       0.0800      0.00000
    245       0.2058      0.00000

 spin component 2
 k-point     8 :      -0.2000    0.3333    0.0000
  band No.  band energies     occupation 
    240      -1.0968      1.00000
    241      -0.9788      1.00000
    242      -0.6912      1.00000
    243      -0.5577      0.11802
    244      -0.3803      0.00000
    245      -0.2775      0.00000
```

The potential at each atom's core, in eV, is compared with that at the same site of the crystal. The atoms marked as inner give the shift between the two zeros, and the others show how far the face's influence reaches.

| Atom | Height (Å) | In the slab | In the crystal | Shift | Inner |
| --- | --- | --- | --- | --- | --- |
| O 2 | −7.46 | −122.826 | −118.480 | −4.346 |  |
| O 1 | −7.40 | −122.803 | −118.463 | −4.340 |  |
| W 51 | −6.40 | −104.020 | −99.799 | −4.221 |  |
| O 4 | −5.98 | −123.684 | −118.615 | −5.069 |  |
| O 3 | −5.95 | −123.653 | −118.639 | −5.014 |  |
| O 5 | −5.80 | −123.953 | −118.497 | −5.456 |  |
| O 6 | −5.80 | −123.942 | −118.522 | −5.419 |  |
| W 53 | −4.78 | −105.044 | −99.755 | −5.289 |  |
| W 52 | −4.76 | −105.025 | −99.786 | −5.239 |  |
| O 7 | −4.39 | −124.349 | −118.183 | −6.165 |  |
| O 8 | −4.38 | −124.384 | −118.162 | −6.222 |  |
| O 9 | −4.34 | −124.120 | −118.292 | −5.828 |  |
| O 10 | −4.32 | −124.092 | −118.212 | −5.880 |  |
| Ru 41 | −3.04 | −106.835 | −99.270 | −7.566 |  |
| O 14 | −3.00 | −124.545 | −118.398 | −6.147 |  |
| O 13 | −2.99 | −124.441 | −118.389 | −6.052 |  |
| O 11 | −2.98 | −124.635 | −118.453 | −6.183 |  |
| O 12 | −2.96 | −124.849 | −118.302 | −6.547 |  |
| Ru 42 | −2.93 | −106.754 | −100.230 | −6.524 |  |
| O 15 | −1.66 | −124.852 | −118.555 | −6.297 | yes |
| O 16 | −1.66 | −124.830 | −118.681 | −6.148 | yes |
| O 17 | −1.53 | −124.924 | −118.429 | −6.495 | yes |
| O 18 | −1.53 | −124.987 | −118.422 | −6.564 | yes |
| Ru 43 | −1.50 | −106.898 | −99.463 | −7.436 | yes |
| Ru 44 | −1.50 | −106.911 | −99.845 | −7.066 | yes |
| O 19 | −0.20 | −125.307 | −118.787 | −6.521 | yes |
| O 20 | −0.20 | −125.329 | −118.888 | −6.441 | yes |
| O 21 | −0.01 | −125.192 | −118.463 | −6.728 | yes |
| O 22 | −0.01 | −125.194 | −118.480 | −6.714 | yes |
| Ru 45 | 0.01 | −106.052 | −99.480 | −6.573 | yes |
| W 54 | 1.17 | −106.568 | −99.799 | −6.769 | yes |
| O 23 | 1.46 | −125.430 | −118.639 | −6.791 | yes |
| O 24 | 1.46 | −125.542 | −118.615 | −6.927 | yes |
| O 25 | 1.58 | −125.285 | −118.497 | −6.788 | yes |
| O 26 | 1.58 | −125.238 | −118.522 | −6.715 | yes |
| W 56 | 2.73 | −106.639 | −99.755 | −6.884 |  |
| W 55 | 2.74 | −106.586 | −99.786 | −6.800 |  |
| O 27 | 2.82 | −124.956 | −118.183 | −6.773 |  |
| O 28 | 2.83 | −125.084 | −118.162 | −6.921 |  |
| O 29 | 3.10 | −125.105 | −118.292 | −6.813 |  |
| O 30 | 3.13 | −125.150 | −118.212 | −6.938 |  |
| O 31 | 4.32 | −125.610 | −118.453 | −7.157 |  |
| O 32 | 4.33 | −125.862 | −118.302 | −7.560 |  |
| Ru 46 | 4.34 | −105.334 | −99.270 | −6.065 |  |
| O 34 | 4.40 | −125.269 | −118.398 | −6.871 |  |
| O 33 | 4.42 | −125.135 | −118.389 | −6.746 |  |
| Ru 47 | 4.55 | −107.413 | −100.230 | −7.184 |  |
| O 35 | 5.81 | −126.024 | −118.555 | −7.470 |  |
| O 36 | 5.87 | −125.810 | −118.681 | −7.128 |  |
| O 38 | 5.90 | −126.061 | −118.422 | −7.638 |  |
| O 37 | 5.90 | −126.000 | −118.429 | −7.571 |  |
| Ru 49 | 5.91 | −106.260 | −99.845 | −6.415 |  |
| Ru 48 | 5.94 | −106.295 | −99.463 | −6.832 |  |
| Ru 50 | 7.27 | −106.109 | −99.480 | −6.630 |  |
| O 39 | 7.55 | −125.144 | −118.787 | −6.358 |  |
| O 40 | 7.56 | −125.301 | −118.888 | −6.413 |  |

The 16 inner atoms' mean shift is −6.686 eV, with a scatter of 0.288 about a slope that, if it went on, would drop 0.36 eV from the middle to a side.

No band edges are taken from this face, since its two sides differ, and its middle holds a field of about 0.05 V/Å, in a slab 15 Å thick. Its own highest filled level lies 9.24 and 4.96 eV under the vacuum below and above.

## The (110) face

The slab has 56 atoms in 2 repeats of the crystal, and as cut is 14.6 Å thick. No thicker one was run in DFT.

This is VASP's electrostatic energy of an electron, averaged over planes, on the slab's own zero. Each pair is a height above the slab's middle in Å and the energy in eV.

```
−14.19 7.269; −13.69 7.269; −13.19 7.269; −12.69 7.269; −12.19 7.269; −11.69 7.268; −11.19 7.268; −10.69 7.268; −10.19 7.267; −9.69 7.264; −9.19 7.243; −8.69 7.087; −8.19 5.834; −7.69 2.396; −7.19 1.157; −6.69 −3.318; −6.19 −6.389; −5.69 −7.210; −5.19 −4.855; −4.69 −7.244; −4.19 −7.204; −3.69 −4.009; −3.19 −6.249; −2.69 −5.524; −2.19 −4.832; −1.69 −9.085; −1.19 −6.299; −0.69 −6.101; −0.19 −4.487; 0.31 −3.003; 0.81 −5.127; 1.31 −5.829; 1.81 −5.321; 2.31 −6.874; 2.81 −5.907; 3.31 −9.424; 3.81 −5.185; 4.31 −4.755; 4.81 −7.474; 5.31 −3.625; 5.81 −9.549; 6.31 −9.246; 6.81 −5.651; 7.31 −5.870; 7.81 1.715; 8.31 4.978; 8.81 5.521; 9.31 5.623; 9.81 5.642; 10.31 5.646; 10.81 5.647; 11.31 5.648; 11.81 5.648; 12.31 5.648; 12.81 5.648; 13.31 5.648; 13.81 5.648; 14.31 5.648
```

The vacuum level, read 1.5 Å from the cell's edge, is 7.269 eV below the slab and 5.648 above it. It changes by 0.000 eV over the next 0.7 Å inward.

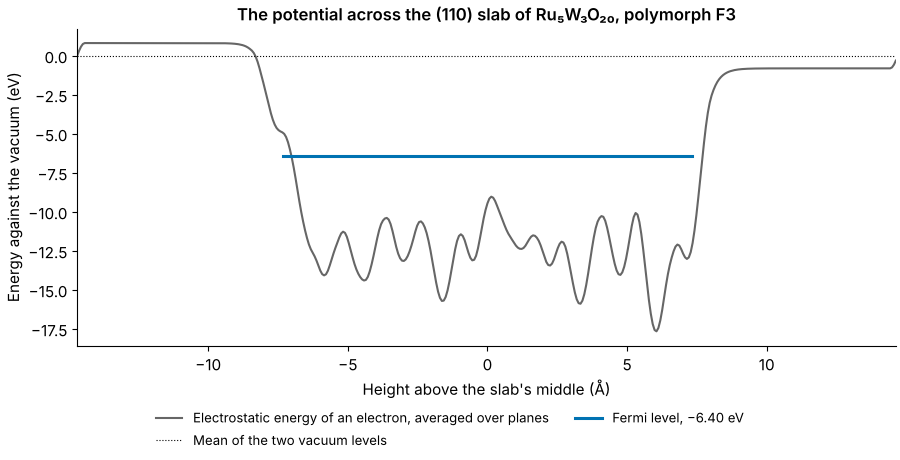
The potential across the (110) slab in r²SCAN+rVV10+U, with its Fermi level. The step at the cell's edge is the dipole correction.

At each point of the relaxation the driver returned the mean vacuum level and the held cores' mean potential, in eV.

| Point | Vacuum | Cores | Difference |
| --- | --- | --- | --- |
| 1 | 6.455 | −119.441 | 125.896 |
| 2 | 6.495 | −119.540 | 126.035 |
| 3 | 6.459 | −119.500 | 125.959 |
| 4 | 6.507 | −119.560 | 126.067 |
| 5 | 6.394 | −119.459 | 125.853 |
| 6 | 6.553 | −119.579 | 126.132 |
| 7 | 6.376 | −119.445 | 125.821 |
| 8 | 6.535 | −119.555 | 126.090 |

```
 E-fermi :   0.0547     XC(G=0):  -6.8456     alpha+bet : -6.3881
```

The slab's Fermi level is 0.055 eV, so its work function is 7.21 and 5.59 eV below and above. The crystal has a gap and this slab has none, so the face's own states hold the Fermi level, and it gives no band edges.

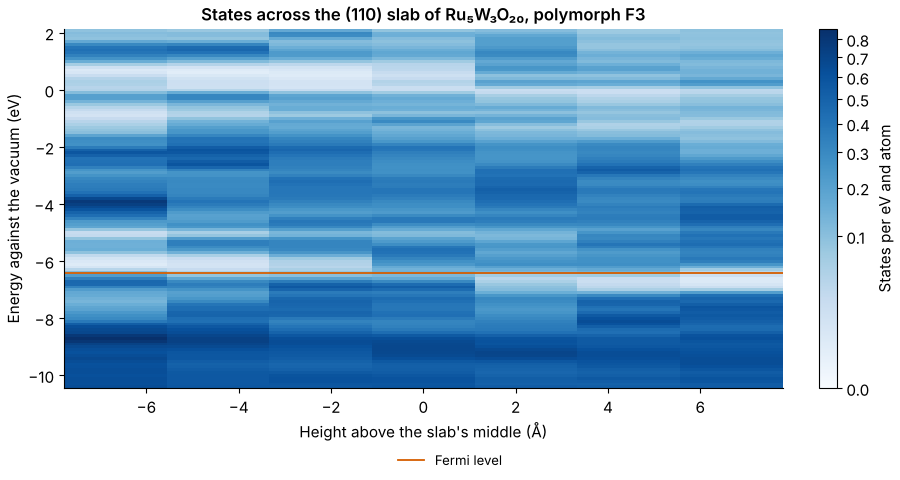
The density of states in slices across the (110) slab in r²SCAN+rVV10+U, counting only what lies within the atoms' spheres, with each atom shared between its two nearest slices. It comes from a 5×3×1 mesh with each level broadened by a Gaussian of 0.1 eV, so edges are blurred and a wide band can show false dips. The colour scale is stretched at its low end, so that faint states show.

## Limits

The faces are clean and in vacuum. Water, adsorbates or another termination add dipoles, which would move these levels. Spin–orbit coupling is left out, and would move an edge that lies on a heavy element. An edge that lies in a shell with a U moves with that U, whose own error isn't in the bar, and multiplets are left out. (2 0 −1) gives no band edges, since the inner cores' shifts scatter by 0.32 eV, so its middle isn't like the crystal. (010) gives no band edges, since its two sides differ, and its middle holds a field of about 0.05 V/Å, in a slab 15 Å thick. (110) gives no band edges, since its slab has no gap, so the face's own states set the potential inside it.

With the slabs' settings the crystal itself has forces of up to 0.78 eV/Å, so it is far from rest under U. No error bar covers that.

These runs also have another spin order than the one that the crystal was relaxed with, so its leftover forces may come from that as much as from U.
